# The statistical mechanics of K2Na2Ca10Ag3HgCl28

The nominal charges in K2Na2Ca10Ag3HgCl28 are K +1, Na +1, Ca +2, Ag +1, Hg +1 and Cl -1. This works out the orderings within each of its polymorphs, which polymorph is lowest at each temperature, and whether it would split into other compounds. These energies come from a learned interatomic potential, not from DFT, and are for static structures at zero pressure. Heights are in meV per atom above the lowest state that the search found. A structure is given by its space group, its conventional cell in Å and degrees, and one atom of each site, with its Wyckoff position and fractional coordinates. Wave vectors and meshes refer to the primitive cell that was calculated, which isn't always the one printed. An atom's neighbours are those within 1.2 times the distance of its nearest, with each distance scaled by the two atoms' covalent radii, and any within the sum of those radii.

## Exchanges

The energy in eV to exchange two atoms and relax, from the cheapest to the dearest exchange tried:
In S4, in a cell of 46 atoms: Na with K, 0.13 to 0.45; Na with Ca, 0.13 to 0.37; Na with Ag, 0.01 to 0.17; Na with Hg, 0.01 to 0.22; K with Ca, 0.45 to 1.00; K with Ag, 0.53 to 0.76; K with Hg, 0.02; Ca with Ag, 0.17 to 0.48; Ca with Hg, 0.27 to 0.60; Ag with Hg, 0.27 to 0.32.
In S20, in a cell of 46 atoms: Na with K, 0.26 to 0.39; Na with Ca, 0.05 to 0.77; Na with Ag, 0.05 to 0.32; Na with Hg, 0.35 to 0.43; K with Ca, 0.14 to 0.90; K with Ag, 0.26 to 0.48; K with Hg, 0.41 to 0.44; Ca with Ag, 0.43 to 0.77; Ca with Hg, 0.16 to 2.42; Ag with Hg, 0.11 to 0.18.
In S48, in a cell of 46 atoms: Na with K, 0.11 to 0.28; Na with Ca, 0.04 to 0.91; Na with Ag, -0.01 to 0.15; Na with Hg, 0.01 to 0.09; K with Ca, 0.13 to 0.77; K with Ag, 0.14 to 0.65; K with Hg, 0.16 to 0.24; Ca with Ag, 0.11 to 1.11; Ca with Hg, -0.08 to 2.15; Ag with Hg, 0.15 to 0.26.
In S3865, in a cell of 46 atoms: Na with K, 0.12 to 0.36; Na with Ca, -0.86 to 0.17; Na with Ag, 0.03 to 0.13; Na with Hg, -0.38 to -0.06; K with Ca, -1.39 to 0.55; K with Ag, 0.11 to 0.26; K with Hg, 0.11 to 0.17; Ca with Ag, -0.87 to 0.42; Ca with Hg, -1.39 to 1.98; Ag with Hg, -0.04 to 0.03.

## Framework F1

Framework F1 was taken from state S4. In its cell of 46 atoms, Na, K, Ca, Ag and Hg share sites, which gives 73513440 arrangements. With the shared sites taken as alike it has space group P1, and 2 symmetry operations map the cell on itself. 3866 distinct ones were relaxed. A lattice cluster expansion proposed most of them, by importance sampling, but every energy is the potential's own. In 753 the atoms left the framework as they relaxed.

At 300 K, kT = 0.02585 eV. For F1, the 10 largest terms g exp(−ΔE/kT), with ΔE in eV for the cell of 46 atoms above its lowest ordering, and g the number of arrangements that an ordering stands for:
27.95 × exp(−0.0644/0.02585) = 2.315
2 × exp(−0.0000/0.02585) = 2
18.01 × exp(−0.0663/0.02585) = 1.386
2 × exp(−0.0100/0.02585) = 1.359
37.34 × exp(−0.0870/0.02585) = 1.289
2 × exp(−0.0123/0.02585) = 1.244
3.339 × exp(−0.0258/0.02585) = 1.233
2 × exp(−0.0156/0.02585) = 1.092
2 × exp(−0.0163/0.02585) = 1.063
2 × exp(−0.0169/0.02585) = 1.039
The other 3856 orderings add 11.89.
Z = 25.91, so F = −kT ln Z = -0.0841 eV for the cell, or -1.83 meV/atom. The mean ΔE is 0.0492 eV, so S = ln Z + ⟨ΔE⟩/kT = 3.255 + 1.901 = 5.156 k for the cell, against ln 73513440 = 18.113 k for a random arrangement.

At 900 K, kT = 0.07756 eV. For F1, the 10 largest terms g exp(−ΔE/kT), with ΔE in eV for the cell of 46 atoms above its lowest ordering, and g the number of arrangements that an ordering stands for:
1.002e+04 × exp(−0.3271/0.07756) = 147.7
7743 × exp(−0.3634/0.07756) = 71.44
9089 × exp(−0.4239/0.07756) = 38.45
4.453e+04 × exp(−0.6062/0.07756) = 17.95
167.6 × exp(−0.1896/0.07756) = 14.54
1.807e+04 × exp(−0.5552/0.07756) = 14.07
3.254e+04 × exp(−0.6044/0.07756) = 13.43
27.95 × exp(−0.0644/0.07756) = 12.18
37.34 × exp(−0.0870/0.07756) = 12.16
3.623e+04 × exp(−0.6242/0.07756) = 11.58
The other 3856 orderings add 965.5.
Z = 1319, so F = −kT ln Z = -0.5572 eV for the cell, or -12.11 meV/atom. The mean ΔE is 0.3979 eV, so S = ln Z + ⟨ΔE⟩/kT = 7.185 + 5.130 = 12.315 k for the cell, against ln 73513440 = 18.113 k for a random arrangement.

The lowest ordering of F1:
P1; a 8.765, b 11.868, c 12.123, α 106.6, β 95.3, γ 99.6
K 0.190 0.263 0.015
K 0.692 0.757 0.013
Na 0.679 0.022 0.393
Na 0.431 0.000 0.994
Ca 0.896 0.752 0.376
Ca 0.455 0.379 0.801
Ca 0.253 0.013 0.605
Ca 0.224 0.634 0.788
Ca 0.798 0.263 0.229
Ca 0.393 0.250 0.374
Ca 0.957 0.884 0.806
Ca 0.756 0.515 0.608
Ca 0.722 0.132 0.783
Ca 0.300 0.764 0.226
Ag 0.188 0.528 0.403
Ag 0.534 0.504 0.231
Ag 0.032 0.009 0.224
Hg 0.919 0.499 0.013
Cl 0.515 0.586 0.746
Cl 0.597 0.497 0.021
Cl 0.426 0.160 0.838
Cl 0.236 0.524 0.190
Cl 0.842 0.255 0.010
Cl 0.209 0.775 0.442
Cl 0.352 0.008 0.307
Cl 0.242 0.853 0.744
Cl 0.984 0.994 0.443
Cl 0.818 0.743 0.584
Cl 0.061 0.503 0.577
Cl 0.485 0.244 0.163
Cl 0.184 0.434 0.857
Cl 0.608 0.766 0.286
Cl 0.014 0.088 0.745
Cl 0.116 0.002 0.019
Cl 0.926 0.662 0.834
Cl 0.729 0.023 0.176
Cl 0.350 0.769 0.010
Cl 0.708 0.273 0.442
Cl 0.844 0.508 0.301
Cl 0.740 0.350 0.741
Cl 0.487 0.493 0.446
Cl 0.315 0.241 0.583
Cl 0.556 0.000 0.580
Cl 0.990 0.759 0.169
Cl 0.680 0.934 0.860
Cl 0.105 0.262 0.285
K has 8 Cl at 3.02–3.43 Å; Na has 6 or 7 Cl at 2.65–3.18 Å; Ca has 6 or 7 Cl at 2.65–2.97 Å; Ag has 5 or 6 Cl at 2.55–3.00 Å (uncounted ones from 3.09); Hg has 7 Cl at 2.83–3.35 Å.
Volume 25.61 Å³/atom. Energy +1.2 meV/atom.

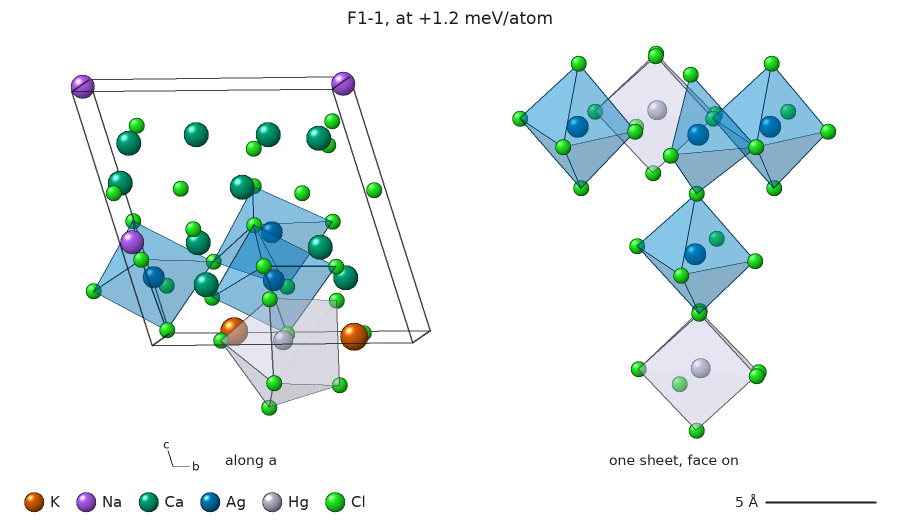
F1-1, at +1.2 meV/atom, seen along a (left) and as one sheet, face on (right), with its conventional cell outlined. Polyhedra are drawn round Ag and Hg, and the bonds of K, Na and Ca are left out.

The special quasirandom structure of F1, relaxed:
P1; a 8.875, b 11.866, c 12.020, α 106.1, β 96.3, γ 99.3
K 0.510 0.519 0.227
K 0.448 0.009 0.006
Na 0.927 0.482 0.967
Na 0.269 0.758 0.224
Ca 0.899 0.757 0.383
Ca 0.475 0.384 0.794
Ca 0.167 0.251 0.995
Ca 0.259 0.021 0.624
Ca 0.233 0.638 0.803
Ca 0.380 0.248 0.367
Ca 0.662 0.019 0.392
Ca 0.961 0.887 0.808
Ca 0.691 0.751 0.002
Ca 0.778 0.497 0.567
Ag 0.797 0.267 0.209
Ag 0.035 0.012 0.233
Ag 0.737 0.148 0.781
Hg 0.175 0.528 0.392
Cl 0.520 0.604 0.766
Cl 0.642 0.518 0.010
Cl 0.410 0.179 0.852
Cl 0.173 0.494 0.142
Cl 0.855 0.255 0.998
Cl 0.206 0.800 0.450
Cl 0.359 0.009 0.296
Cl 0.246 0.854 0.756
Cl 0.964 0.003 0.454
Cl 0.828 0.740 0.592
Cl 0.080 0.494 0.596
Cl 0.438 0.259 0.151
Cl 0.195 0.419 0.858
Cl 0.602 0.778 0.315
Cl 0.026 0.095 0.757
Cl 0.109 0.024 0.022
Cl 0.945 0.676 0.865
Cl 0.728 0.996 0.171
Cl 0.385 0.752 0.024
Cl 0.698 0.256 0.413
Cl 0.833 0.514 0.335
Cl 0.753 0.367 0.727
Cl 0.485 0.483 0.467
Cl 0.319 0.237 0.580
Cl 0.563 0.014 0.597
Cl 0.955 0.763 0.165
Cl 0.690 0.905 0.871
Cl 0.089 0.252 0.286
K has 6 or 7 Cl at 2.90–3.21 Å; Na has 6 Cl at 2.71–2.98 Å; Ca has 6 or 7 Cl at 2.62–3.07 Å; Ag has 4 to 6 Cl at 2.51–3.07 Å (uncounted ones from 3.16); Hg has 6 Cl at 2.80–3.10 Å.
Volume 25.75 Å³/atom. Energy +22.6 meV/atom.

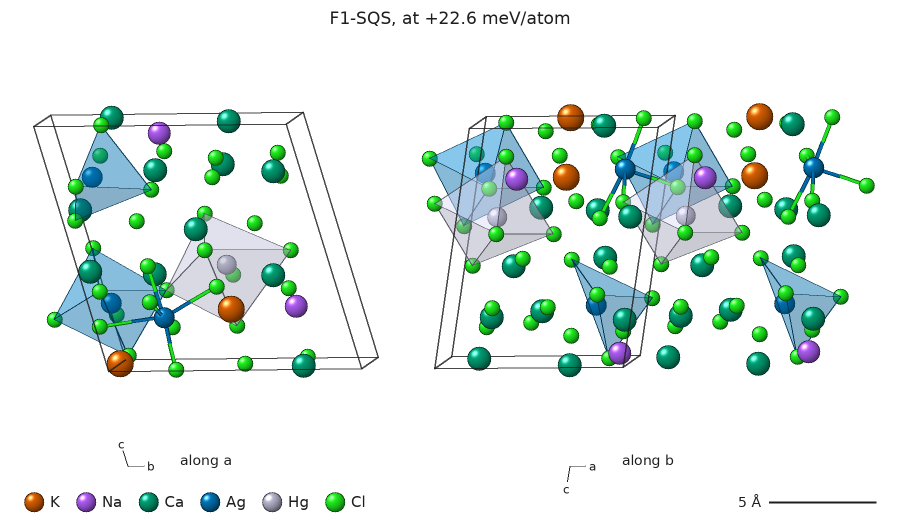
F1-SQS, at +22.6 meV/atom, seen along a (left) and along b (right), with its conventional cell outlined. Polyhedra are drawn round Ag and Hg where four to nine neighbours enclose it, and the bonds of K, Na and Ca are left out.

## Framework F2

Framework F2 was taken from state S20. In its cell of 46 atoms, Na, K, Ag and Hg share sites, which gives 1680 arrangements. With the shared sites taken as alike it has space group P1, and 1 symmetry operations map the cell on itself. Symmetry leaves 1680 distinct ones, and all were relaxed. In 103 the atoms left the framework as they relaxed.

At 300 K, kT = 0.02585 eV. For F2, the 10 largest terms g exp(−ΔE/kT), with ΔE in eV for the cell of 46 atoms above its lowest ordering, and g the number of arrangements that an ordering stands for:
1 × exp(−0.0000/0.02585) = 1
1 × exp(−0.0505/0.02585) = 0.1417
1 × exp(−0.0506/0.02585) = 0.1412
1 × exp(−0.0510/0.02585) = 0.139
1 × exp(−0.0522/0.02585) = 0.1327
1 × exp(−0.0559/0.02585) = 0.1149
1 × exp(−0.0569/0.02585) = 0.1109
1 × exp(−0.0578/0.02585) = 0.107
1 × exp(−0.0579/0.02585) = 0.1066
1 × exp(−0.0586/0.02585) = 0.1038
The other 1670 orderings add 2.395.
Z = 4.493, so F = −kT ln Z = -0.0388 eV for the cell, or -0.84 meV/atom. The mean ΔE is 0.0563 eV, so S = ln Z + ⟨ΔE⟩/kT = 1.502 + 2.178 = 3.681 k for the cell, against ln 1680 = 7.427 k for a random arrangement.

At 900 K, kT = 0.07756 eV. For F2, the 10 largest terms g exp(−ΔE/kT), with ΔE in eV for the cell of 46 atoms above its lowest ordering, and g the number of arrangements that an ordering stands for:
1 × exp(−0.0000/0.07756) = 1
1 × exp(−0.0505/0.07756) = 0.5214
1 × exp(−0.0506/0.07756) = 0.5208
1 × exp(−0.0510/0.07756) = 0.518
1 × exp(−0.0522/0.07756) = 0.5101
1 × exp(−0.0559/0.07756) = 0.4862
1 × exp(−0.0569/0.07756) = 0.4804
1 × exp(−0.0578/0.07756) = 0.4748
1 × exp(−0.0579/0.07756) = 0.4742
1 × exp(−0.0586/0.07756) = 0.47
The other 1670 orderings add 48.01.
Z = 53.46, so F = −kT ln Z = -0.3086 eV for the cell, or -6.71 meV/atom. The mean ΔE is 0.1778 eV, so S = ln Z + ⟨ΔE⟩/kT = 3.979 + 2.293 = 6.272 k for the cell, against ln 1680 = 7.427 k for a random arrangement.

The lowest ordering of F2:
P1; a 6.404, b 7.499, c 25.589, α 96.0, β 91.2, γ 90.1
K 0.469 0.362 0.462
K 0.153 0.851 0.457
Na 0.597 0.737 0.364
Na 0.037 0.234 0.360
Ca 0.023 0.150 0.867
Ca 0.526 0.648 0.866
Ca 0.549 0.745 0.134
Ca 0.043 0.243 0.134
Ca 0.556 0.104 0.272
Ca 0.056 0.604 0.271
Ca 0.512 0.918 0.732
Ca 0.009 0.408 0.730
Ca 0.536 0.013 0.000
Ca 0.036 0.514 0.001
Ag 0.474 0.512 0.616
Ag 0.012 0.292 0.559
Ag 0.111 0.906 0.612
Hg 0.754 0.983 0.550
Cl 0.206 0.601 0.549
Cl 0.367 0.101 0.546
Cl 0.933 0.231 0.458
Cl 0.677 0.736 0.466
Cl 0.286 0.486 0.089
Cl 0.300 0.986 0.089
Cl 0.770 0.925 0.914
Cl 0.787 0.427 0.914
Cl 0.398 0.062 0.367
Cl 0.233 0.560 0.366
Cl 0.784 0.335 0.639
Cl 0.719 0.821 0.641
Cl 0.758 0.044 0.179
Cl 0.841 0.543 0.178
Cl 0.249 0.401 0.821
Cl 0.294 0.905 0.823
Cl 0.265 0.232 0.956
Cl 0.300 0.730 0.955
Cl 0.781 0.772 0.048
Cl 0.798 0.271 0.047
Cl 0.233 0.284 0.232
Cl 0.372 0.786 0.231
Cl 0.745 0.663 0.777
Cl 0.781 0.167 0.779
Cl 0.233 0.665 0.691
Cl 0.264 0.148 0.685
Cl 0.878 0.914 0.311
Cl 0.740 0.417 0.311
K has 7 Cl at 3.08–3.57 Å; Na has 5 Cl at 2.62–2.80 Å; Ca has 6 Cl at 2.68–2.77 Å; Ag has 4 or 5 Cl at 2.48–2.95 Å; Hg has 3 Cl at 2.63–2.76 Å.
Volume 26.56 Å³/atom. Energy +2.2 meV/atom.

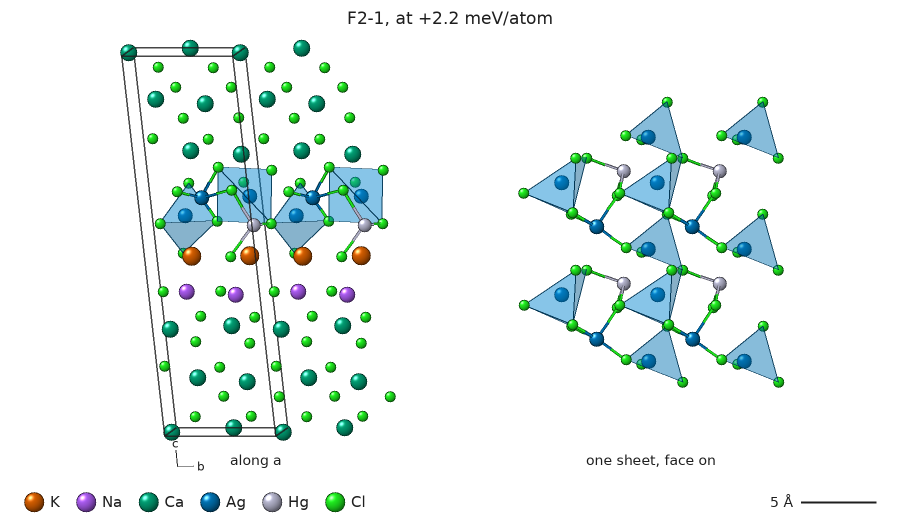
F2-1, at +2.2 meV/atom, seen along a (left) and as one sheet, face on (right), with its conventional cell outlined. Polyhedra are drawn round Ag where four to nine neighbours enclose it, and the bonds of K, Na and Ca are left out.

The special quasirandom structure of F2, relaxed:
P1; a 6.441, b 7.533, c 25.462, α 98.1, β 90.6, γ 90.0
K 0.931 0.462 0.545
K 0.598 0.958 0.546
Na 0.100 0.895 0.434
Na 0.066 0.912 0.633
Ca 0.045 0.113 0.867
Ca 0.539 0.613 0.867
Ca 0.553 0.744 0.136
Ca 0.053 0.240 0.136
Ca 0.560 0.120 0.274
Ca 0.057 0.617 0.270
Ca 0.536 0.857 0.730
Ca 0.037 0.359 0.729
Ca 0.548 0.995 0.001
Ca 0.047 0.495 0.001
Ag 0.436 0.376 0.442
Ag 0.612 0.825 0.382
Ag 0.495 0.413 0.634
Hg 0.012 0.375 0.406
Cl 0.151 0.820 0.533
Cl 0.372 0.316 0.539
Cl 0.801 0.136 0.457
Cl 0.697 0.640 0.456
Cl 0.289 0.482 0.090
Cl 0.312 0.981 0.089
Cl 0.784 0.895 0.912
Cl 0.804 0.394 0.912
Cl 0.358 0.107 0.368
Cl 0.270 0.636 0.362
Cl 0.849 0.235 0.636
Cl 0.707 0.736 0.635
Cl 0.779 0.036 0.181
Cl 0.826 0.532 0.180
Cl 0.257 0.369 0.822
Cl 0.322 0.868 0.822
Cl 0.284 0.212 0.955
Cl 0.307 0.711 0.955
Cl 0.784 0.752 0.047
Cl 0.816 0.251 0.047
Cl 0.280 0.322 0.227
Cl 0.339 0.825 0.227
Cl 0.737 0.587 0.772
Cl 0.844 0.084 0.771
Cl 0.223 0.629 0.687
Cl 0.345 0.128 0.688
Cl 0.858 0.916 0.314
Cl 0.781 0.411 0.317
K has 6 Cl at 3.04–3.28 Å; Na has 4 or 5 Cl at 2.61–3.00 Å; Ca has 6 Cl at 2.69–2.77 Å; Ag has 4 or 5 Cl at 2.53–3.04 Å; Hg has 5 Cl at 2.72–3.08 Å.
Volume 26.59 Å³/atom. Energy +8.2 meV/atom.

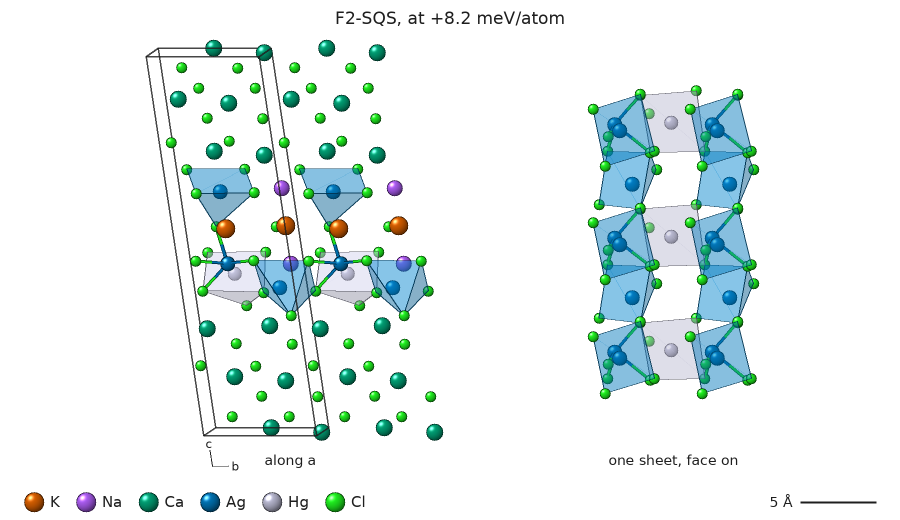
F2-SQS, at +8.2 meV/atom, seen along a (left) and as one sheet, face on (right), with its conventional cell outlined. Polyhedra are drawn round Ag and Hg where four to nine neighbours enclose it, and the bonds of K, Na and Ca are left out.

## Framework F3

Framework F3 was taken from state S48. In its cell of 46 atoms, Na, K, Ag and Hg share sites, which gives 1680 arrangements. With the shared sites taken as alike it has space group P1, and 1 symmetry operations map the cell on itself. Symmetry leaves 1680 distinct ones, and all were relaxed. In 1012 the atoms left the framework as they relaxed.

At 300 K, kT = 0.02585 eV. For F3, the 10 largest terms g exp(−ΔE/kT), with ΔE in eV for the cell of 46 atoms above its lowest ordering, and g the number of arrangements that an ordering stands for:
1 × exp(−0.0000/0.02585) = 1
1 × exp(−0.0191/0.02585) = 0.4779
1 × exp(−0.0346/0.02585) = 0.2619
1 × exp(−0.0465/0.02585) = 0.1655
1 × exp(−0.0500/0.02585) = 0.1443
1 × exp(−0.0847/0.02585) = 0.03772
1 × exp(−0.1145/0.02585) = 0.01191
1 × exp(−0.1231/0.02585) = 0.008552
1 × exp(−0.1311/0.02585) = 0.006286
1 × exp(−0.1342/0.02585) = 0.00557
The other 1670 orderings add 0.06238.
Z = 2.182, so F = −kT ln Z = -0.0202 eV for the cell, or -0.44 meV/atom. The mean ΔE is 0.0235 eV, so S = ln Z + ⟨ΔE⟩/kT = 0.780 + 0.908 = 1.688 k for the cell, against ln 1680 = 7.427 k for a random arrangement.

At 900 K, kT = 0.07756 eV. For F3, the 10 largest terms g exp(−ΔE/kT), with ΔE in eV for the cell of 46 atoms above its lowest ordering, and g the number of arrangements that an ordering stands for:
1 × exp(−0.0000/0.07756) = 1
1 × exp(−0.0191/0.07756) = 0.7818
1 × exp(−0.0346/0.07756) = 0.6398
1 × exp(−0.0465/0.07756) = 0.549
1 × exp(−0.0500/0.07756) = 0.5245
1 × exp(−0.0847/0.07756) = 0.3354
1 × exp(−0.1145/0.07756) = 0.2284
1 × exp(−0.1231/0.07756) = 0.2045
1 × exp(−0.1311/0.07756) = 0.1846
1 × exp(−0.1342/0.07756) = 0.1773
The other 1670 orderings add 10.99.
Z = 15.62, so F = −kT ln Z = -0.2131 eV for the cell, or -4.63 meV/atom. The mean ΔE is 0.1919 eV, so S = ln Z + ⟨ΔE⟩/kT = 2.748 + 2.474 = 5.222 k for the cell, against ln 1680 = 7.427 k for a random arrangement.

The lowest ordering of F3:
P1; a 6.566, b 7.529, c 24.560, α 85.3, β 89.1, γ 89.7
K 0.096 0.464 0.546
K 0.053 0.373 0.262
Na 0.524 0.234 0.353
Na 0.021 0.098 0.427
Ca 0.539 0.613 0.428
Ca 0.021 0.819 0.140
Ca 0.520 0.324 0.142
Ca 0.540 0.402 0.865
Ca 0.034 0.907 0.866
Ca 0.547 0.125 0.723
Ca 0.038 0.625 0.729
Ca 0.474 0.875 0.259
Ca 0.525 0.043 0.002
Ca 0.033 0.541 0.000
Ag 0.607 0.584 0.629
Ag 0.086 0.987 0.598
Ag 0.036 0.723 0.364
Hg 0.473 0.010 0.539
Cl 0.200 0.779 0.461
Cl 0.357 0.294 0.454
Cl 0.853 0.129 0.528
Cl 0.689 0.654 0.527
Cl 0.271 0.629 0.910
Cl 0.296 0.131 0.912
Cl 0.716 0.037 0.100
Cl 0.841 0.526 0.101
Cl 0.344 0.222 0.632
Cl 0.241 0.691 0.634
Cl 0.849 0.416 0.385
Cl 0.697 0.911 0.374
Cl 0.763 0.142 0.819
Cl 0.809 0.647 0.821
Cl 0.342 0.618 0.183
Cl 0.225 0.086 0.181
Cl 0.236 0.814 0.044
Cl 0.318 0.317 0.046
Cl 0.773 0.313 0.956
Cl 0.791 0.815 0.956
Cl 0.257 0.895 0.771
Cl 0.333 0.395 0.771
Cl 0.650 0.209 0.244
Cl 0.846 0.738 0.239
Cl 0.205 0.041 0.325
Cl 0.374 0.574 0.326
Cl 0.837 0.366 0.681
Cl 0.777 0.873 0.677
K has 6 or 7 Cl at 2.98–3.31 Å; Na has 6 Cl at 2.68–2.95 Å; Ca has 6 or 7 Cl at 2.67–3.22 Å; Ag has 4 or 5 Cl at 2.49–2.88 Å; Hg has 4 Cl at 2.66–3.07 Å.
Volume 26.30 Å³/atom. Energy +0.1 meV/atom.

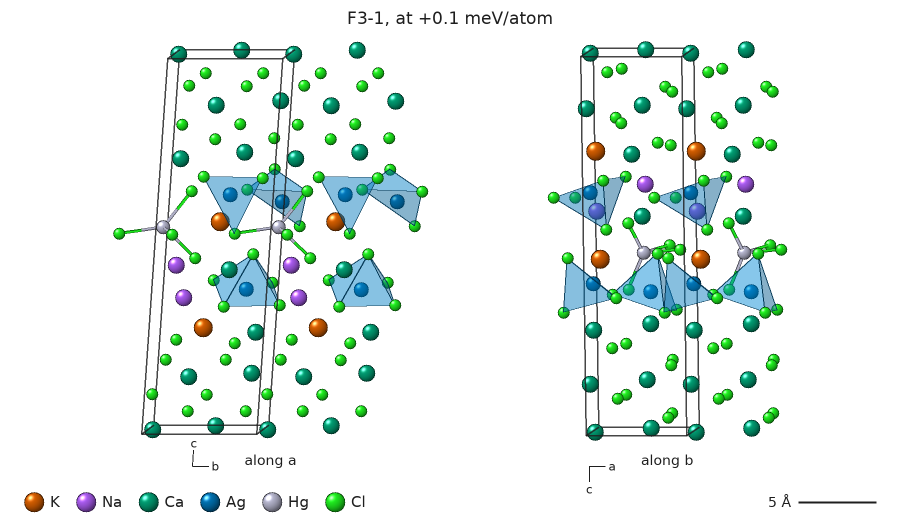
F3-1, at +0.1 meV/atom, seen along a (left) and along b (right), with its conventional cell outlined. Polyhedra are drawn round Ag, and the bonds of K, Na and Ca are left out.

The special quasirandom structure of F3, relaxed:
P1; a 6.701, b 7.195, c 25.220, α 86.5, β 88.6, γ 88.3
K 0.615 0.520 0.610
K 0.302 0.271 0.393
Na 0.095 0.618 0.523
Na 0.033 0.299 0.228
Ca 0.588 0.734 0.437
Ca 0.012 0.757 0.128
Ca 0.533 0.267 0.129
Ca 0.556 0.390 0.864
Ca 0.037 0.888 0.864
Ca 0.545 0.090 0.730
Ca 0.057 0.594 0.724
Ca 0.468 0.827 0.243
Ca 0.506 0.972 0.988
Ca 0.059 0.469 0.986
Ag 0.414 0.065 0.546
Ag 0.814 0.182 0.472
Ag 0.998 0.021 0.628
Hg 0.987 0.775 0.332
Cl 0.250 0.924 0.467
Cl 0.448 0.429 0.494
Cl 0.945 0.284 0.555
Cl 0.738 0.833 0.531
Cl 0.327 0.657 0.911
Cl 0.253 0.160 0.910
Cl 0.714 0.967 0.083
Cl 0.846 0.460 0.085
Cl 0.376 0.178 0.637
Cl 0.192 0.698 0.624
Cl 0.939 0.538 0.421
Cl 0.723 0.056 0.388
Cl 0.693 0.055 0.830
Cl 0.892 0.564 0.827
Cl 0.316 0.538 0.182
Cl 0.232 0.027 0.166
Cl 0.256 0.733 0.042
Cl 0.310 0.242 0.042
Cl 0.747 0.268 0.954
Cl 0.825 0.768 0.953
Cl 0.212 0.906 0.766
Cl 0.387 0.414 0.767
Cl 0.690 0.131 0.221
Cl 0.821 0.643 0.220
Cl 0.220 0.063 0.299
Cl 0.465 0.634 0.339
Cl 0.870 0.288 0.698
Cl 0.735 0.798 0.690
K has 6 or 7 Cl at 2.95–3.28 Å; Na has 5 or 6 Cl at 2.64–2.89 Å; Ca has 6 Cl at 2.66–2.88 Å; Ag has 3 to 5 Cl at 2.44–2.88 Å (uncounted ones from 2.94); Hg has 3 Cl at 2.71–3.02 Å.
Volume 26.36 Å³/atom. Energy +13.7 meV/atom.

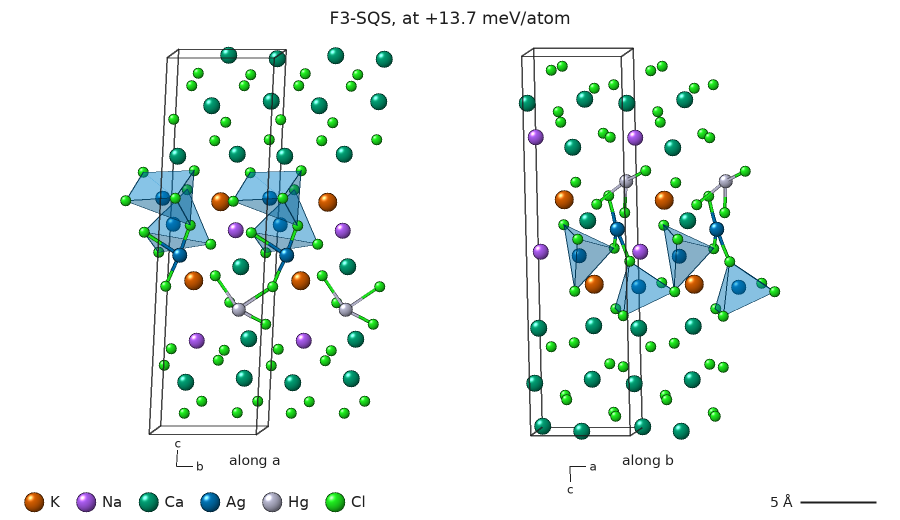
F3-SQS, at +13.7 meV/atom, seen along a (left) and along b (right), with its conventional cell outlined. Polyhedra are drawn round Ag where four to nine neighbours enclose it, and the bonds of K, Na and Ca are left out.

## Competing phases

649 phases of these elements were relaxed in the same potential. They are known or predicted structures, some with an element swapped. The lowest mixture of them with the composition K2Na2Ca10Ag3HgCl28, by shares of the atoms, with formation energies in eV per atom:
0.1304 of AgCl (Fm-3m), -0.5526
0.0435 of HgCl (I4/mmm), -0.6047
0.0870 of NaCl (Fm-3m), -2.0527
0.2174 of KCaCl3 (Cmcm), -2.5023
0.5217 of CaCl2 (Pbca), -2.6668
The mixture's formation energy is -2.2122 and that of the lowest state of K2Na2Ca10Ag3HgCl28 is -2.1615 eV per atom, so the crystal lies 50.7 meV/atom above the mixture at 0 K, without zero-point energy. At 0 K in this potential, K2Na2Ca10Ag3HgCl28 is unstable against decomposition into AgCl, HgCl, NaCl, KCaCl3 and CaCl2. A competing phase that the list lacks would raise that height.

Other phases, with the space group that each started in, its formation energy in eV per atom and its height in meV per atom above that mixture's plane, which isn't unique, as the mixture has fewer phases than elements:
Ag3Hg (Pm-3m) -0.049, 0
CaCl2 (Pbcn) -2.667, 0
Ag3Hg (I4/mmm) -0.049, 0
KCaCl3 (Pnma) -2.501, +1
CaCl2 (Pnnm) -2.665, +2
Ag8Hg3 (C2/m) -0.050, +2
Ag3Hg (P63/mmc) -0.046, +3
CaCl2 (P42/mnm) -2.663, +4
Ag4Hg (I4/m) -0.040, +4
KCa2Cl5 (P21/c) -2.560, +4
Ag7Hg3 (C2/m) -0.050, +4
NaCaCl3 (R3c) -2.414, +7
Na6CaCl8 (Fm-3m) -2.168, +7
Ag5Hg (Cmmm) -0.033, +7
NaAg5Cl6 (C2/m) -0.793, +9
Na4AgCl5 (Immm) -1.743, +9
Na5AgCl6 (C2/m) -1.793, +10
Na2CaCl4 (Pbam) -2.305, +11
Ag13Hg3 (Amm2) -0.031, +11
Ag5Hg2 (C2/c) -0.041, +11
Ag7Hg (Fm-3m) -0.024, +12
Na3AgCl4 (I4/mmm) -1.666, +12
Ag2Hg (Cmcm) -0.046, +12
Ag8Hg (I4/mmm) -0.022, +12
Ag13Hg2 (P-1) -0.023, +14
Ag5Hg3 (Cmmm) -0.048, +14
Na2AgCl3 (Immm) -1.537, +15
Na3Ag5Cl8 (R-3m) -1.098, +17
K2Ca3Cl8 (C2/m) -2.522, +19
Na4CaCl6 (Cmcm) -2.201, +19
K2CaCl4 (Pbam) -2.412, +20
KCaCl3 (R-3) -2.480, +22
Na3Ca2Cl7 (Cmc21) -2.337, +23
Ag (Fm-3m) 0.000, +23
Ag (P63/mmc) 0.001, +24
Na2Ca3Cl8 (C2/m) -2.453, +25
KNa4Cl5 (R-3m) -2.066, +27
Ca2Ag3Cl7 (Cmc21) -1.583, +27
Ag (P63/mmc) 0.004, +27
Na6HgCl8 (Fm-3m) -1.766, +28
Ca3Ag2Cl8 (C2/m) -1.986, +30
CaAgCl3 (C2/m) -1.791, +30
KAg5Cl6 (C2/m) -0.804, +33
KNa4Cl5 (C2/m) -2.060, +33
KNa4Cl5 (Immm) -2.056, +37
NaCa2Cl5 (Cmcm) -2.473, +40
KNa2Cl3 (P-3m1) -2.078, +42
KNa3Cl4 (Cmmm) -2.060, +43
K2Ag3Cl5 (C2/m) -1.187, +47
Ag2Hg (P-3m1) -0.008, +50
Ag5Hg8 (I-43m) -0.037, +50
K3Na5Cl8 (R-3m) -2.076, +53
Ca4HgCl8 (C2/m) -2.417, +55
K4CaCl6 (R-3c) -2.313, +55
K6CaCl8 (Fm-3m) -2.282, +56
NaAg4Cl5 (P3m1) -0.796, +57
KNaCl2 (R-3m) -2.097, +57
AgCl (P63mc) -0.495, +58
Na2HgCl4 (Pnma) -1.443, +58
KHgCl3 (Pnma) -1.300, +61
KAgCl2 (P21/c) -1.341, +63
K2AgCl3 (Pnma) -1.624, +64
Na2HgCl4 (Pbam) -1.436, +64
Ag2Hg5 (P4/mbm) -0.031, +67
K2NaCl3 (P-3m1) -2.119, +68
KAg3Cl4 (I-42m) -0.909, +69
NaCl (P63/mmc) -1.983, +69
KHg5Cl11 (C2/m) -0.870, +70
K2HgCl4 (Pbam) -1.545, +71
KAgCl2 (Cmcm) -1.333, +71
K5Na3Cl8 (R-3m) -2.108, +72
K3Ca2Cl7 (I4/mmm) -2.389, +72
Ag3Hg2Cl7 (Cmc21) -0.585, +73
HgCl2 (Pnma) -0.689, +74
K4NaCl5 (R-3m) -2.140, +74
Na2AgCl3 (Pnma) -1.478, +75
Ag4HgCl6 (Cc) -0.535, +75
Ag6Hg5 (P63/mcm) 0.006, +76
NaAg3Cl4 (I-42m) -0.851, +77
K4HgCl6 (R-3c) -1.772, +77
K4NaCl5 (C2/m) -2.138, +78
KCl (Fm-3m) -2.177, +78
K5NaCl6 (C2/m) -2.143, +79
K3NaCl4 (Cmmm) -2.126, +79
K4NaCl5 (Immm) -2.135, +80
K4NaCl5 (I4/m) -2.135, +80
Hg3Cl5 (P-1) -0.643, +81
HgCl2 (Cmc21) -0.682, +82
NaAg2Cl3 (Cc) -0.971, +82
Ag2Hg3Cl8 (C2/m) -0.615, +84
K2CaCl4 (I4/mmm) -2.347, +85
K2NaCl3 (I4/mmm) -2.103, +85
Na2HgCl4 (P212121) -1.414, +87
AgHg2 (I4/mcm) -0.005, +88
KHg3Cl7 (C2/m) -0.947, +88
K2Hg3Cl8 (C2/m) -1.134, +89
K2HgCl4 (Pna21) -1.523, +93
K5AgCl6 (C2/m) -1.878, +94
K4AgCl5 (I4) -1.821, +94
KAg2Cl3 (Cmc21) -1.025, +95
K2HgCl4 (P212121) -1.521, +95
NaHgCl3 (Pnma) -1.183, +96
NaHgCl3 (P21/m) -1.182, +97
NaHg5Cl11 (C2/m) -0.817, +98
Ag2HgCl4 (I-4) -0.544, +99
AgHg3 (Immm) -0.001, +100
K3AgCl4 (R3m) -1.728, +101
Ag2HgCl4 (I-42m) -0.540, +103
Ag2HgCl4 (P-42m) -0.540, +104
Hg2Cl (C2/m) -0.340, +105
Hg3Cl2 (Fdd2) -0.402, +108
Ag7Cl8 (Fm-3m) -0.480, +108
KCl (P63/mmc) -2.147, +109
AgHg4 (C2/m) 0.002, +109
AgHg12 (Im-3) -0.008, +111
Na3Ag4Cl8 (C2/m) -1.074, +114
Ca6Cl13 (C2/c) -2.465, +118
AgHg6 (Cmcm) 0.006, +118
Na6AgCl8 (Fm-3m) -1.669, +119
Ca5AgCl12 (C2/m) -2.225, +119
KAg5Cl7 (Cmcm) -0.733, +122
KAgCl2 (P4/nmm) -1.279, +125
AgHg8 (I4/mmm) 0.011, +126
Hg (P-1) 0.000, +127
KCl (Pm-3m) -2.127, +128
HgCl2 (R-3m) -0.634, +130
Na4Ag3Cl8 (C2/m) -1.257, +131
Hg (I4/mmm) 0.004, +132
Hg (P6/mmm) 0.006, +133
Hg (R-3m) 0.011, +138
Ag5Cl6 (C2/m) -0.461, +140
K2HgCl4 (Pnma) -1.465, +151
Ag4HgCl7 (P-1) -0.496, +153
Hg3Cl (R-3m) -0.209, +157
Hg5Cl (C2/m) -0.128, +158
Hg8Cl (I4/mmm) -0.073, +160
Na2Ag3Cl6 (C2/m) -0.984, +162
Ag5HgCl8 (F-43m) -0.468, +167
AgHg3Cl (C2/m) -0.130, +167
KAg6Cl8 (R-3) -0.644, +171
Na3Ag2Cl6 (R-3m) -1.247, +172
KAg4Cl6 (P1) -0.737, +174
Na4AgCl6 (Cc) -1.514, +178
Hg7Cl (I4/mmm) -0.067, +180
K3Ag2Cl6 (I4/mmm) -1.348, +182
Ag4Cl5 (P-1) -0.429, +182
K4AgCl6 (P4/mnc) -1.647, +192
AgHg3Cl8 (P-1) -0.557, +198
K2Ag2Cl5 (P4/mmm) -1.167, +201
Na2Ag2Cl5 (Ima2) -1.073, +206
K2Ag3Cl6 (P-62m) -1.013, +207
Ag3Cl4 (P-1) -0.418, +210
Ag3HgCl6 (P21/c) -0.458, +211
NaAg2Cl4 (Imma) -0.836, +221
KAg5Cl8 (P1) -0.641, +230
K3Ag4Cl9 (R3) -1.024, +234
K2AgCl4 (P4/mmm) -1.367, +234
Ag3Cl4 (I41/amd) -0.391, +237
KHg18 (P1) -0.063, +238
NaAg5Cl8 (I-4) -0.604, +238
Hg2Cl5 (C2/c) -0.568, +242
Ag2HgCl5 (C2/c) -0.454, +244
Ag5Cl7 (P-1) -0.390, +251
K3Ag2Cl7 (I4/mmm) -1.235, +257
NaHg15 (P-6m2) -0.049, +259
KAgCl3 (Pnma) -1.078, +262
KHg17 (C2/m) -0.047, +263
K4Ag3Cl10 (I4/mmm) -1.181, +266
Ag4HgCl8 (P-1) -0.416, +267
Na3Ag3Cl8 (R-3m) -0.993, +278
KAgCl3 (R3c) -1.059, +281
NaHg12 (Im-3) -0.067, +283
KAgCl3 (Pm-3m) -1.056, +284
KAgCl3 (P4mm) -1.056, +284
KHg11 (Pm-3m) -0.115, +287
NaAg4Cl7 (Cm) -0.604, +287
NaAgCl3 (P21/c) -0.968, +291
NaHg11 (Cmmm) -0.077, +292
Ag5Hg2Cl12 (C2/m) -0.411, +292
KAg7Cl12 (Im-3) -0.536, +293
AgHgCl4 (P21/c) -0.451, +296
NaHg11 (Pm-3m) -0.072, +297
Ag2Cl3 (C2/c) -0.360, +298
Na2Ag3Cl7 (Cmc21) -0.841, +299
KHg13 (Fm-3c) -0.052, +311
KAg3Cl6 (Cmmm) -0.687, +312
NaAg7Cl12 (Im-3) -0.487, +322
Ag2Cl3 (R-3c) -0.334, +324
NaAg3Cl6 (Cmmm) -0.632, +326
NaAg12 (I4/mmm) 0.077, +331
NaAgCl3 (R-3c) -0.925, +334
Ag6HgCl12 (P-1) -0.363, +334
NaHg8 (I4/mmm) -0.104, +345
HgCl3 (C2) -0.497, +347
Ag5Cl8 (C2/m) -0.326, +349
Ag3Cl5 (P-1) -0.328, +357
Na2Hg17 (R-3m) -0.074, +358
CaAg2Cl6 (C2/m) -1.016, +359
Na2Ag3Cl8 (C2/m) -0.777, +359
KAg12 (I4/mmm) 0.076, +361
K2Hg17 (R-3m) -0.111, +364
K2Ag3Cl8 (P4/mmm) -0.828, +371
Ag2HgCl6 (P21/c) -0.367, +374
CaHg15 (P-6m2) -0.109, +375
NaAgCl3 (P4mm) -0.883, +376
KAg6Cl12 (R-3) -0.492, +379
KHg8 (I4/mmm) -0.105, +389
Na2Hg13 (C2/m) -0.124, +389
NaHg7 (Fm-3m) -0.100, +389
NaAg6Cl12 (R-3) -0.459, +390
NaAg8 (I4/mmm) 0.035, +391
NaAg2Cl5 (Cmcm) -0.652, +408
Na2Ag17 (R-3m) 0.076, +414
Ag5HgCl12 (P-1) -0.315, +420
NaHg6 (Pnma) -0.120, +420
KHg7 (I4/mmm) -0.117, +422
CaHg12 (Im-3) -0.141, +426
K6Cl5 (C2/m) -1.934, +428
KHg6 (Pnma) -0.168, +431
NaAg7 (Fm-3m) 0.033, +431
K4Ag3Cl12 (Im-3) -0.971, +438
KAgCl4 (P21/c) -0.859, +438
KCl2 (C2/m) -1.421, +443
Na2Hg13 (R-3m) -0.069, +444
Na2Hg11 (Pm-3) -0.127, +445
CaAg12 (I4/mmm) -0.021, +449
NaHg5 (C2/m) -0.158, +451
CaHg11 (Pm-3m) -0.151, +452
K2Ag17 (R-3m) 0.072, +453
NaAgCl4 (P21/c) -0.774, +456
CaCl4 (C2/m) -1.575, +458
AgCl2 (C2/m) -0.254, +475
K2Hg13 (R-3m) -0.089, +478
NaAg3Cl8 (C2/m) -0.501, +478
NaCaHg14 (P4/mmm) -0.181, +484
Na4Cl3 (R-3m) -1.705, +487
AgCl2 (P-1) -0.239, +490
NaAg5Cl12 (P-1) -0.405, +491
HgCl4 (C2/m) -0.397, +494
CaAg11 (I41/amd) -0.008, +500
K3Hg16 (P4/nnc) -0.147, +501
KHg5 (P6/mmm) -0.170, +507
Na3Hg13 (Amm2) -0.161, +509
Na7Hg31 (P-6m2) -0.148, +513
NaHg4 (C2/m) -0.172, +534
CaHg8 (I4/mmm) -0.222, +540
K7Hg31 (P-6m2) -0.191, +545
Ca2Hg17 (R-3m) -0.175, +554
NaAgCl5 (C2/c) -0.628, +581
Ca2Ag17 (R-3m) -0.054, +581
Na5Hg19 (I4/m) -0.144, +586
K4Cl3 (R-3m) -1.837, +587
Na3Hg11 (Immm) -0.161, +587
NaAg5 (P6/mmm) 0.064, +587
K3Hg13 (Amm2) -0.157, +590
KHg4 (P4/mnc) -0.196, +591
CaHg7 (I4/mmm) -0.245, +596
K5Hg19 (I4/m) -0.212, +603
KHg4 (I4/mmm) -0.184, +603
Na2Hg7 (P-3m1) -0.163, +608
KCl3 (Pnma) -1.058, +611
K3Hg11 (Immm) -0.219, +616
KNaAg10 (Pmmm) 0.063, +619
NaAgCl6 (P-1) -0.562, +631
CaAg8 (I4/mmm) -0.035, +634
NaHg3 (P63/mmc) -0.217, +634
K2Hg7 (P-3m1) -0.223, +638
NaHg3 (Fm-3m) -0.211, +640
Ag3Cl8 (P-1) -0.150, +643
NaHg3 (Pm-3m) -0.205, +647
K3Cl8 (P-1) -1.069, +653
KAg5 (P6/mmm) 0.063, +653
NaCl3 (Pnma) -0.908, +659
CaAgHg5 (P4/mmm) -0.253, +675
CaHg6 (Pnma) -0.266, +676
NaCl3 (R-3m) -0.887, +681
CaHg6 (R-3m) -0.258, +684
Na3Hg8 (R-3m) -0.216, +700
KCl3 (R-3m) -0.968, +701
Ca2Hg13 (R-3m) -0.184, +705
K4Hg13 (C2/m) -0.197, +707
Na2Ag7 (R-3m) 0.041, +731
NaCaAg10 (Pmmm) -0.026, +731
Na2Hg5 (C2/m) -0.221, +734
AgCl3 (P21/c) -0.080, +737
K2Na2Ag15 (R-3m) 0.041, +738
KHg3 (P63/mmc) -0.206, +746
CaHg5 (P6/mmm) -0.328, +751
KHg3 (I4/mmm) -0.193, +760
KCaAg10 (Pmmm) -0.025, +766
KHg3 (Pm-3m) -0.183, +770
Na3Hg7 (C2/m) -0.217, +779
Hg2Cl13 (P-1) -0.173, +782
K3Hg8 (C2/m) -0.232, +795
KCl5 (Cm) -0.673, +800
NaCl5 (Cm) -0.598, +808
NaHg2 (P6/mmm) -0.271, +822
NaAg3 (I4/mmm) 0.063, +836
KNa2Ag9 (R-3m) 0.034, +841
K2Hg5 (C2/m) -0.228, +842
K2Ag7 (R-3m) 0.069, +849
Ca7Hg31 (P-6m2) -0.329, +850
Ca3Hg13 (Amm2) -0.346, +852
AgCl5 (P21/m) -0.045, +860
NaCaHg6 (P-6m2) -0.339, +864
CaAg5 (F-43m) -0.120, +872
CaAg5 (P6/mmm) -0.115, +877
Na2Ca2Ag15 (R-3m) -0.067, +883
CaAgHg3 (Pm-3m) -0.363, +885
K4Hg9 (C2/m) -0.251, +893
KNaHg4 (P6/mmm) -0.265, +895
CaHg4 (I4/m) -0.363, +906
K2NaAg9 (R-3m) 0.074, +914
Na4Hg7 (Cmmm) -0.262, +918
Ag2Cl13 (P-1) -0.016, +925
CaAg5 (R32) -0.065, +927
K3Hg7 (Immm) -0.190, +928
Na2CaAg9 (R-3m) -0.056, +951
KHg2 (Imma) -0.271, +957
Na2Ag3Hg (C2/m) -0.081, +959
KHg2 (P6/mmm) -0.253, +974
Na3Hg5 (P-62m) -0.224, +989
Ca2Hg7 (P-3m1) -0.401, +995
K3Na2Hg9 (Immm) -0.253, +995
NaAg2 (Fd-3m) -0.009, +1014
KAg3 (R-3m) 0.149, +1023
NaAg2 (P63/mmc) 0.000, +1024
Na2Hg3 (Cmcm) -0.258, +1028
CaAg4 (I4/m) -0.122, +1064
KNa3Ag8 (R3m) 0.020, +1076
Cl2 (Cmce) 0.000, +1082
CaHg3 (P63/mmc) -0.470, +1085
CaHg3 (Cmcm) -0.469, +1085
CaHg3 (Pmmn) -0.458, +1097
K3Hg5 (Cmcm) -0.257, +1108
KNaHg3 (Cmcm) -0.243, +1123
Na3Hg4 (Immm) -0.239, +1129
Ca2Ag7 (Cmcm) -0.184, +1131
Na5Hg7 (C2/m) -0.201, +1133
KNaAg4 (F-43m) 0.049, +1140
K3Hg5 (Fdd2) -0.226, +1140
CaAgHg2 (Cmcm) -0.383, +1145
K29NaHg48 (Pm-3n) -0.246, +1146
Ca3Ag11 (Immm) -0.119, +1150
CaAgHg2 (Fm-3m) -0.378, +1150
Cl2 (P42/ncm) 0.080, +1162
KNa2Hg4 (I4/mmm) -0.257, +1169
Na4Hg5 (C2/m) -0.243, +1171
K3Ag7 (Cmmm) 0.129, +1173
Na3CaAg8 (R3m) -0.067, +1190
K3NaAg8 (R3m) 0.072, +1196
K2Hg3 (C2/m) -0.250, +1198
K2Hg3 (Immm) -0.240, +1208
Ca3Hg8 (C2/m) -0.467, +1217
Na5Hg6 (Immm) -0.226, +1218
KAg2 (P63/mmc) 0.081, +1240
KAg2 (Fd-3m) 0.096, +1254
K5Hg7 (Pbcm) -0.247, +1256
Ca2Hg5 (C2/m) -0.489, +1269
Na2Ag3 (Immm) 0.077, +1300
CaAg3 (R-3m) -0.175, +1301
K3Hg4 (Immm) -0.227, +1315
NaHg (Cmcm) -0.256, +1319
NaHg (P-1) -0.253, +1322
NaHg (Pm-3m) -0.247, +1328
CaAg3 (P63/mmc) -0.135, +1341
CaAg3 (I4/mmm) -0.129, +1347
CaAg3 (Fm-3m) -0.122, +1354
NaCaAg4 (F-43m) -0.123, +1369
K3AgHg3 (C2/m) -0.156, +1371
Ca3Hg7 (C2/m) -0.468, +1372
Na6AgHg5 (C2/m) -0.193, +1374
KNa4Hg5 (P4/mmm) -0.237, +1379
KNa5Hg6 (P2/m) -0.230, +1379
K2Ag2Hg (Immm) -0.018, +1388
KNa3Hg4 (Pmma) -0.227, +1399
K5Hg6 (Cmmm) -0.223, +1405
Ca4Hg9 (P-43m) -0.476, +1407
KNa2Hg3 (P4/mmm) -0.232, +1410
Na6Ag7 (R-3m) 0.015, +1423
Ca3Ag8 (Im-3m) -0.170, +1439
KNaHg2 (P4/mmm) -0.228, +1449
CaHg2 (P6/mmm) -0.567, +1463
CaHg2 (Imma) -0.567, +1463
K2Ag3 (Immm) 0.098, +1483
K2Ag3 (Cmce) 0.103, +1488
Na6Hg5 (Cmmm) -0.211, +1496
CaHg2 (I4/mmm) -0.526, +1504
CaHg2 (C2/m) -0.526, +1504
Ca2Ag5 (Ibam) -0.166, +1518
Na5Hg4 (C2/m) -0.204, +1532
Ca2AgHg3 (Fmmm) -0.480, +1533
KHg (P-1) -0.227, +1551
Ca3Ag2Hg4 (C2/m) -0.451, +1556
NaAg (P63/mmc) 0.036, +1559
KHg (Cmcm) -0.212, +1566
Na4Hg3 (I4/mmm) -0.210, +1572
NaAg (I41/amd) 0.066, +1589

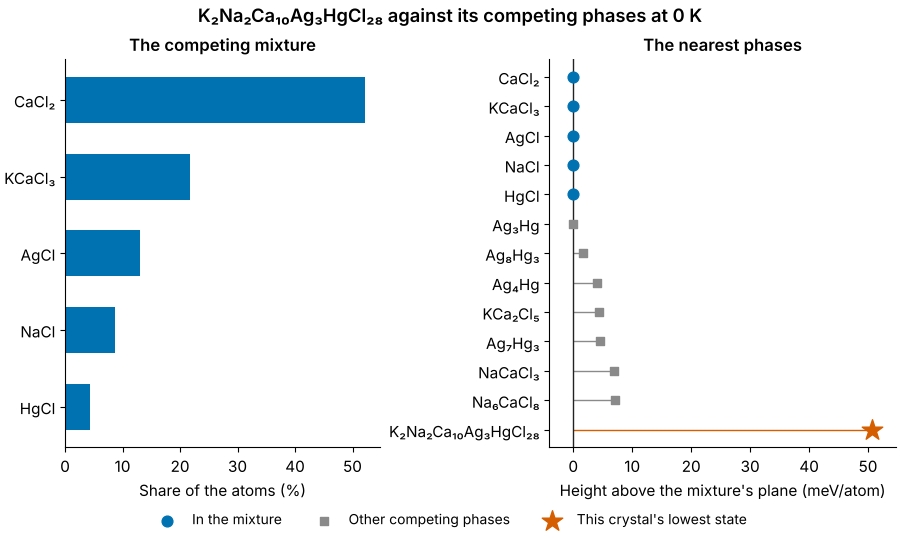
At 0 K the lowest state of K2Na2Ca10Ag3HgCl28 lies 50.7 meV/atom above the lowest mixture of the competing phases that were tried, which by shares of the atoms is 52% CaCl2, 22% KCaCl3, 13% AgCl, 8.7% NaCl and 4.3% HgCl. On the right, the lowest form of each nearby phase is set against a plane through the mixture's energies. With fewer phases than elements that plane isn't unique, so the other phases' heights depend on its choice.

## The polymorphs against temperature

A polymorph is one ordered structure, or one framework with all its orderings, and states of nearly the same structure count as one. Its free energy is its static energy, with the free energy of its own orderings if it has any, plus harmonic vibrations, which for a framework are interpolated between those of up to three orderings. The symmetry copies of a framework's lowest ordering don't count as entropy in it, though some may remain where its symmetry wasn't found. Polymorphs don't mix: at each temperature the crystal takes the one of lowest free energy. The harmonic estimate flatters floppy frameworks, above all when hot, and knows nothing of melting. Orderings are worked out for only a few frameworks at most, so any other polymorph has no entropy of mixing, and its free energy is an upper bound.

The polymorphs in order of free energy at 300 K, with the space group (at a tolerance of its own, so it can differ from the other tables') and the volume in Å³/atom of the lowest state, and the energy in meV per atom above the products: static, and then the free energy at 100, 300, 600 and 900 K:
F3-1, P1, 26.30: +50.8; +49.0, +47.6, +45.3, +50.6 (vibrations borrowed from the most alike state)
S15, P1, 26.46: +52.4; +50.4, +48.5, +45.8, +50.8
F2, P1, 26.56: +52.9; +51.1, +48.8, +43.5, +44.4 (orderings of one framework)
F1, P1, 25.61: +51.9; +50.6, +49.6, +46.0, +47.5 (orderings of one framework)
S68, P1, 26.02: +54.6; +52.4, +50.6, +47.9, +52.9
F2-10, P1, 26.60: +54.1; +52.4, +50.7, +47.8, +52.0 (vibrations borrowed from the most alike state)
S66, P1, 26.26: +54.5; +52.5, +50.8, +48.2, +53.3
S91, P1, 26.35: +55.0; +52.8, +50.8, +47.8, +52.5
S56, P1, 26.03: +54.4; +52.4, +51.0, +48.8, +54.4
F3, P1, 26.34: +54.2; +52.5, +51.0, +47.6, +50.6 (orderings of one framework)
S67, P1, 26.16: +54.4; +52.4, +51.0, +48.7, +54.0 (its lowest state is S57)
F1-6, P1, 26.13: +52.2; +51.2, +51.8, +52.3, +60.0 (vibrations borrowed from the most alike state)
S130, P1, 26.16: +55.5; +53.5, +51.9, +49.5, +54.8
S299, P1, 27.21: +57.5; +55.3, +53.2, +50.0, +54.6
S163, P1, 25.94: +55.9; +55.2, +56.1, +57.4, +66.5
S811, P1, 25.88: +61.4; +60.0, +59.8, +59.5, +66.9 (vibrations borrowed from the most alike state)
S1410, P1, 24.51: +64.6; +63.1, +62.9, +62.3, +69.5 (vibrations borrowed from the most alike state)

Would K2Na2Ca10Ag3HgCl28 split into other compounds? At each temperature in K, its lowest polymorph, that polymorph's free energy in meV per atom above the products', so that it splits where this is positive, and the reaction:
0 (static): S1, +50.7; K2Na2Ca10Ag3HgCl28 → 3 AgCl + HgCl + 2 NaCl + 2 KCaCl3 + 8 CaCl2
100: F3-1, +49.0; K2Na2Ca10Ag3HgCl28 → 3 AgCl + HgCl + 2 NaCl + 2 KCaCl3 + 8 CaCl2
200: F3-1, +48.3; K2Na2Ca10Ag3HgCl28 → 3 AgCl + HgCl + 2 NaCl + 2 KCaCl3 + 8 CaCl2
300: F3-1, +47.6; K2Na2Ca10Ag3HgCl28 → 3 AgCl + HgCl + 2 NaCl + 2 KCaCl3 + 8 CaCl2
450: F2, +46.4; K2Na2Ca10Ag3HgCl28 → 3 AgCl + HgCl + 2 NaCl + 2 KCaCl3 + 8 CaCl2
600: F2, +43.5; K2Na2Ca10Ag3HgCl28 → 3 AgCl + HgCl + 2 NaCl + 2 KCaCl3 + 8 CaCl2
750: F2, +43.7; 2 K2Na2Ca10Ag3HgCl28 → 6 AgCl + 4 NaCl + 4 KCaCl3 + 16 CaCl2 + HgCl2 (gas) + Hg (gas)
900: F2, +44.4; 2 K2Na2Ca10Ag3HgCl28 → 6 AgCl + 4 NaCl + 4 KCaCl3 + 16 CaCl2 + HgCl2 (gas) + Hg (gas)

In this potential, at 100, 200, 300, 450 and 600 K K2Na2Ca10Ag3HgCl28 is unstable, and would split into AgCl, CaCl2, HgCl, KCaCl3 and NaCl; at 750 and 900 K it is unstable, and would split into AgCl, CaCl2, KCaCl3, NaCl, Hg gas and HgCl2 gas. The products are the lowest mixture of the competing phases at each temperature, as ordered harmonic solids or ideal gases at 1 bar. There are no liquids, so a temperature at which a gas appears is rough. They form no solid solutions, which flatters a hot crystal. Nothing here says how fast it would split. Among the products at 0 K, KCaCl3 and CaCl2 came from a known structure with an element swapped.

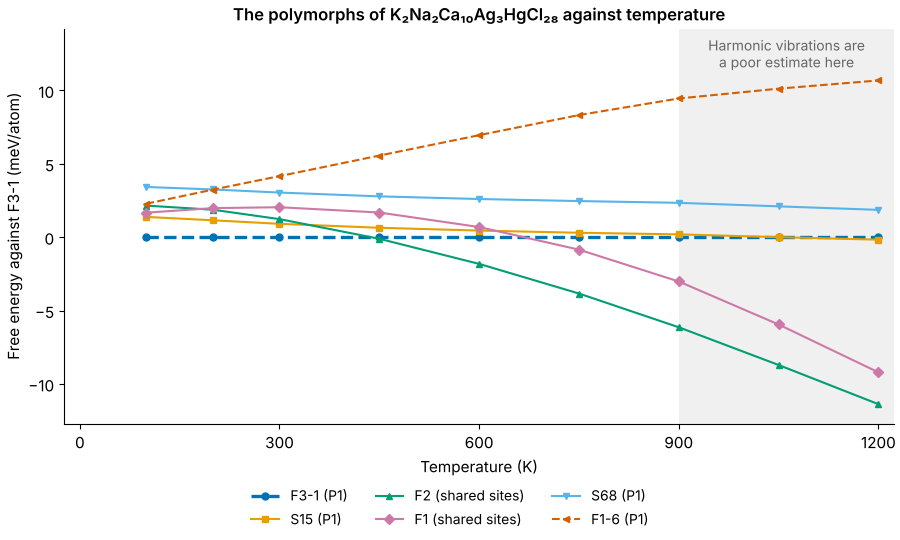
The free energies of the 6 polymorphs that come nearest to the lowest at some temperature up to 900 K, each with harmonic vibrations and any orderings of its own. The lowest is F3-1 from 100 to 300 K and F2 from 450 to 900 K. The next is S15 at 300 K, 0.9 meV/atom higher, and F1 at 900 K, 3.1 meV/atom higher. Dashed lines are rough: F3-1 and F1-6 have a like state's vibrations.

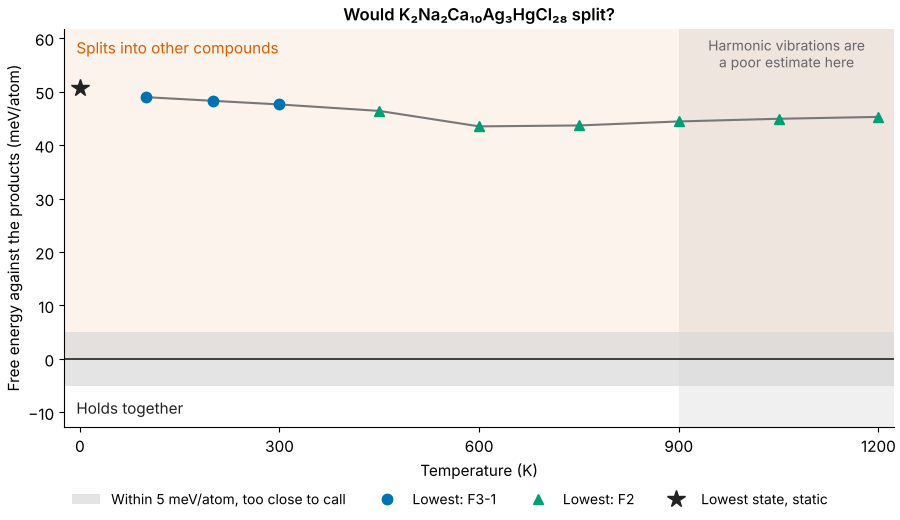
The free energy of the lowest polymorph against the lowest products at each temperature, in the learned potential with harmonic vibrations on both sides. It lies at +47.6 meV/atom at 300 K and +44.4 at 900 K. The products are AgCl, CaCl2, HgCl, KCaCl3 and NaCl at 300 K, and AgCl, CaCl2, KCaCl3, NaCl, Hg gas and HgCl2 gas at 900 K. They form no solid solutions, and nothing is allowed to melt.
